# Local structure and the atoms' vibrations: CeV3SbF20, polymorph S1

The nominal charges in CeV3SbF20 are Ce +3, V +4, Sb +5 and F -1.

The phonons here are calculated in the learned interatomic potential that was used for the structure search.

Total scattering and X-ray absorption fine structure see distances between atoms, blurred by vibration. Neighbours tend to move together, so the blur is less than their separate motions would give. For two atoms joined by the unit vector d, the mean square relative displacement is σ² = d·U₁·d + d·U₂·d − 2⟨(d·u₁)(d·u₂)⟩, where U is an atom's own mean square displacement and the last term is summed over all the phonons with their phases.

## Polymorph S1

The phonons are the learned potential's, from a supercell of 3175 atoms and a mesh of 12×8×6 wave vectors. Distances are those of its static structure, with no thermal expansion.

### Near contacts

Each row is a set of contacts that symmetry makes equal, in the first shell of its two elements. Two elements are listed if their shortest distance is within 1.25 times the larger of their nearest-neighbour distances. A shell ends at the widest gap in their distances that begins within 1.35 times the shortest. σ² is in Å². The last column is the share of the two atoms' separate motion at 300 K that their moving together removes.

| Pair | Length (Å) | In the primitive cell | σ² at 20 K | σ² at 100 K | σ² at 200 K | σ² at 300 K | σ² at 450 K | σ² at 600 K | Correlation |
| --- | --- | --- | --- | --- | --- | --- | --- | --- | --- |
| V–F | 1.679 | 1 | 0.0015 | 0.0015 | 0.0015 | 0.0016 | 0.0018 | 0.0020 | 93% |
| V–F | 1.694 | 1 | 0.0015 | 0.0015 | 0.0016 | 0.0016 | 0.0018 | 0.0021 | 93% |
| V–F | 1.703 | 1 | 0.0017 | 0.0017 | 0.0017 | 0.0018 | 0.0020 | 0.0024 | 93% |
| V–F | 1.705 | 1 | 0.0016 | 0.0016 | 0.0017 | 0.0017 | 0.0020 | 0.0023 | 93% |
| V–F | 1.775 | 1 | 0.0019 | 0.0020 | 0.0021 | 0.0024 | 0.0029 | 0.0036 | 90% |
| V–F | 1.845 | 1 | 0.0021 | 0.0021 | 0.0022 | 0.0025 | 0.0030 | 0.0037 | 87% |
| V–F | 1.857 | 1 | 0.0023 | 0.0023 | 0.0024 | 0.0027 | 0.0034 | 0.0042 | 87% |
| V–F | 1.858 | 1 | 0.0023 | 0.0023 | 0.0024 | 0.0027 | 0.0034 | 0.0042 | 87% |
| V–F | 1.864 | 1 | 0.0023 | 0.0023 | 0.0025 | 0.0028 | 0.0035 | 0.0043 | 85% |
| V–F | 1.868 | 1 | 0.0023 | 0.0023 | 0.0025 | 0.0029 | 0.0036 | 0.0045 | 86% |
| V–F | 1.889 | 1 | 0.0024 | 0.0025 | 0.0027 | 0.0032 | 0.0041 | 0.0051 | 86% |
| V–F | 1.894 | 1 | 0.0024 | 0.0025 | 0.0027 | 0.0032 | 0.0041 | 0.0052 | 83% |
| V–F | 1.895 | 1 | 0.0024 | 0.0025 | 0.0028 | 0.0033 | 0.0042 | 0.0053 | 84% |
| V–F | 1.896 | 1 | 0.0027 | 0.0027 | 0.0031 | 0.0037 | 0.0048 | 0.0061 | 84% |
| V–F | 1.973 | 1 | 0.0028 | 0.0030 | 0.0035 | 0.0043 | 0.0057 | 0.0073 | 80% |
| V–F | 1.979 | 1 | 0.0028 | 0.0029 | 0.0033 | 0.0040 | 0.0052 | 0.0066 | 81% |
| V–F | 1.990 | 1 | 0.0030 | 0.0031 | 0.0038 | 0.0047 | 0.0063 | 0.0081 | 77% |
| V–F | 2.049 | 1 | 0.0034 | 0.0037 | 0.0047 | 0.0061 | 0.0083 | 0.0108 | 76% |
| Sb–F | 1.848 | 1 | 0.0015 | 0.0015 | 0.0015 | 0.0016 | 0.0018 | 0.0022 | 95% |
| Sb–F | 1.849 | 1 | 0.0015 | 0.0015 | 0.0015 | 0.0016 | 0.0018 | 0.0022 | 96% |
| Sb–F | 1.851 | 1 | 0.0015 | 0.0015 | 0.0015 | 0.0016 | 0.0019 | 0.0022 | 94% |
| Sb–F | 1.853 | 1 | 0.0015 | 0.0015 | 0.0015 | 0.0016 | 0.0019 | 0.0023 | 96% |
| Sb–F | 1.928 | 1 | 0.0018 | 0.0019 | 0.0019 | 0.0022 | 0.0027 | 0.0033 | 92% |
| Sb–F | 1.984 | 1 | 0.0021 | 0.0021 | 0.0023 | 0.0027 | 0.0035 | 0.0044 | 89% |
| Ce–F | 2.290 | 1 | 0.0027 | 0.0029 | 0.0037 | 0.0048 | 0.0066 | 0.0085 | 81% |
| Ce–F | 2.325 | 1 | 0.0027 | 0.0030 | 0.0038 | 0.0049 | 0.0068 | 0.0088 | 77% |
| Ce–F | 2.345 | 1 | 0.0028 | 0.0031 | 0.0040 | 0.0052 | 0.0073 | 0.0094 | 77% |
| Ce–F | 2.350 | 1 | 0.0029 | 0.0032 | 0.0042 | 0.0055 | 0.0077 | 0.0099 | 79% |
| Ce–F | 2.387 | 1 | 0.0031 | 0.0036 | 0.0049 | 0.0065 | 0.0091 | 0.0118 | 68% |
| Ce–F | 2.388 | 1 | 0.0030 | 0.0035 | 0.0048 | 0.0064 | 0.0089 | 0.0116 | 70% |
| Ce–F | 2.426 | 1 | 0.0031 | 0.0037 | 0.0052 | 0.0070 | 0.0099 | 0.0128 | 78% |
| Ce–F | 2.915 | 1 | 0.0063 | 0.0124 | 0.0223 | 0.0327 | 0.0484 | 0.0642 | −10% |

Where a shell is narrow, a measurement sees its thermal σ² and the static variance of its lengths added together. By kind, and split at any gap of over 0.2 Å, these are:

| Pair | Contacts in the primitive cell | Mean length (Å) | Static variance (Å²) | Thermal σ² at 20 K (Å²) | At 300 K | Range of lengths (Å) | Range of σ² at 300 K |
| --- | --- | --- | --- | --- | --- | --- | --- |
| V–F | 18 | 1.856 | 0.0111 | 0.0023 | 0.0031 | 1.679 to 2.049 | 0.0016 to 0.0061 |
| Sb–F | 6 | 1.886 | 0.0027 | 0.0016 | 0.0019 | 1.848 to 1.984 | 0.0016 to 0.0027 |
| Ce–F from 2.29 Å | 7 | 2.359 | 0.0018 | 0.0029 | 0.0058 | 2.290 to 2.426 | 0.0048 to 0.0070 |
| Ce–F from 2.92 Å | 1 | 2.915 | 0.0000 | 0.0063 | 0.0327 | 2.915 to 2.915 | 0.0327 to 0.0327 |

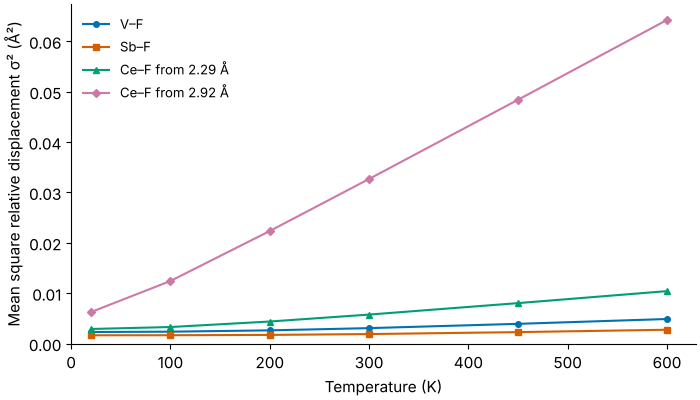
The mean σ² of each kind of near contact in S1. A stiff bond has a small value that rises slowly.

### Pair distribution

Every pair within 13.5 Å adds a Gaussian of variance σ² at its distance. With ρᵢⱼ(r) the pairs of two elements per Å and per atom, each counted from both of its atoms, ρ the atoms per Å³ and w an element's weight, G(r) = Σ wᵢ·wⱼ·ρᵢⱼ(r)/(⟨w⟩²·r) − 4πr·ρ. Here ρ = 1/14.017. For X-rays w is taken as the atomic number, and for neutrons it is the natural element's scattering length in pymatgen's table. That length is negative for V, whose pairs with the other elements give negative peaks. At 300 K, in 1/Å²:

| r (Å) | X-rays | neutrons |
| --- | --- | --- |
| 1.20 | −1.08 | −1.08 |
| 1.30 | −1.17 | −1.17 |
| 1.40 | −1.26 | −1.26 |
| 1.50 | −1.34 | −1.34 |
| 1.60 | −1.29 | −1.45 |
| 1.70 | 0.40 | −1.69 |
| 1.80 | 1.89 | −0.70 |
| 1.90 | 3.66 | −0.41 |
| 2.00 | 0.21 | −1.37 |
| 2.10 | −1.50 | −1.86 |
| 2.20 | −1.39 | −1.71 |
| 2.30 | 0.40 | −0.73 |
| 2.40 | 0.67 | 0.49 |
| 2.50 | −0.14 | 2.78 |
| 2.60 | −0.06 | 5.04 |
| 2.70 | −0.32 | 4.44 |
| 2.80 | −0.90 | 2.54 |
| 2.90 | −1.28 | 1.39 |
| 3.00 | −1.53 | 0.72 |
| 3.10 | −1.82 | −0.05 |
| 3.20 | −2.07 | −0.85 |
| 3.30 | −2.11 | −1.45 |
| 3.40 | −1.82 | −1.66 |
| 3.50 | −1.23 | −1.72 |
| 3.60 | −0.18 | −1.67 |
| 3.70 | 0.19 | −1.17 |
| 3.80 | −0.07 | −0.72 |
| 3.90 | −0.37 | −1.17 |
| 4.00 | 0.81 | −1.41 |
| 4.10 | 3.30 | −1.22 |
| 4.20 | 1.92 | −0.97 |
| 4.30 | 0.42 | −0.70 |
| 4.40 | 1.06 | −0.20 |
| 4.50 | 1.96 | 0.52 |
| 4.60 | 2.11 | 1.05 |
| 4.70 | 1.43 | 1.34 |
| 4.80 | 0.44 | 1.67 |
| 4.90 | −0.29 | 2.02 |
| 5.00 | −0.71 | 2.06 |
| 5.10 | −0.94 | 1.65 |
| 5.20 | −0.92 | 1.03 |
| 5.30 | −0.74 | 0.50 |
| 5.40 | −0.60 | 0.05 |
| 5.50 | −0.47 | −0.36 |
| 5.60 | 0.19 | −0.62 |
| 5.70 | 1.02 | −0.86 |
| 5.80 | 0.82 | −1.19 |
| 5.90 | 0.27 | −1.48 |
| 6.00 | 0.09 | −1.53 |
| 6.10 | 0.11 | −1.29 |
| 6.20 | 0.27 | −0.80 |
| 6.30 | 0.49 | −0.20 |
| 6.40 | 0.14 | 0.24 |
| 6.50 | −0.73 | 0.38 |
| 6.60 | −1.30 | 0.36 |
| 6.70 | −1.32 | 0.26 |
| 6.80 | −1.16 | 0.11 |
| 6.90 | −1.22 | −0.03 |
| 7.00 | −1.47 | −0.04 |
| 7.10 | −1.53 | 0.10 |
| 7.20 | −1.18 | 0.33 |
| 7.30 | −0.70 | 0.72 |
| 7.40 | −0.18 | 1.22 |
| 7.50 | 0.88 | 1.58 |
| 7.60 | 1.90 | 1.52 |
| 7.70 | 2.16 | 0.96 |
| 7.80 | 1.76 | 0.08 |
| 7.90 | 0.96 | −0.74 |
| 8.00 | 0.24 | −1.23 |

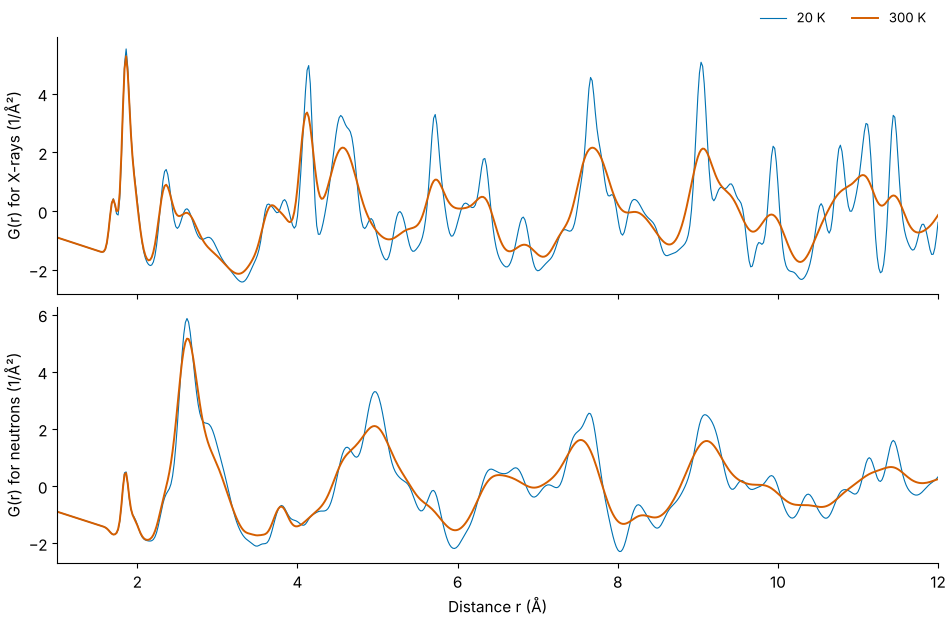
The reduced pair distribution function of S1 at 20 and 300 K, weighted for X-rays and for neutrons. The peaks' widths come from harmonic vibration alone, with no instrument's blur.

### Kinetic energies and isotopes

An atom's kinetic energy K is half of its share of every mode's energy, and its mean force constant is its mass times its mean square angular frequency. K exceeds the classical 3kT/2 by an amount that, when hot, goes as the force constant over the mass, so among one element's sites the stiffest draws the heavy isotopes most. Modes too soft to count elsewhere are given their classical energy here. For a nominal isotope one unit heavier than the element's mean mass m, whether or not it has one, ln β = (K/kT − 3/2)/(m + 1), to first order in the mass. For the first site below at 300 K that is (50.485/25.852 − 1.5)/(19.00 + 1) = 22.64×10⁻³. Between two phases at equilibrium the difference of their 1000 ln β is the vibrational part of the fractionation, per thousand. In the heaviest elements the nucleus's size matters more.

| Element | Atoms | Nearest neighbour (Å) | K at 20 K (meV) | K at 300 K | K at 600 K | Force constant (N/m) | 1000 ln β at 300 K | At 600 K |
| --- | --- | --- | --- | --- | --- | --- | --- | --- |
| F | 1 | 1.694 | 31.073 | 50.485 | 84.158 | 209 | 22.64 | 6.39 |
| F | 1 | 1.775 | 29.179 | 48.003 | 82.547 | 155 | 17.84 | 4.83 |
| F | 1 | 1.851 | 30.381 | 49.634 | 83.537 | 187 | 21.00 | 5.78 |
| F | 1 | 1.848 | 30.056 | 49.757 | 83.626 | 190 | 21.24 | 5.87 |
| F | 1 | 1.845 | 28.709 | 47.636 | 82.310 | 147 | 17.13 | 4.60 |
| F | 1 | 1.896 | 29.618 | 47.309 | 82.056 | 138 | 16.50 | 4.35 |
| F | 1 | 1.705 | 31.069 | 49.933 | 83.773 | 196 | 21.58 | 6.01 |
| F | 1 | 1.928 | 30.551 | 48.249 | 82.608 | 156 | 18.32 | 4.89 |
| F | 1 | 1.849 | 31.893 | 50.215 | 83.856 | 197 | 22.12 | 6.09 |
| F | 1 | 1.895 | 30.560 | 48.084 | 82.503 | 152 | 18.00 | 4.78 |
| F | 1 | 1.857 | 27.137 | 46.590 | 81.710 | 128 | 15.11 | 4.02 |
| F | 1 | 1.853 | 31.076 | 49.738 | 83.576 | 188 | 21.20 | 5.82 |
| F | 1 | 1.864 | 28.170 | 46.979 | 81.915 | 134 | 15.86 | 4.22 |
| F | 1 | 1.894 | 30.774 | 48.335 | 82.652 | 157 | 18.48 | 4.93 |
| F | 1 | 1.703 | 29.790 | 49.458 | 83.509 | 187 | 20.66 | 5.76 |
| F | 1 | 1.979 | 32.632 | 48.948 | 82.944 | 166 | 19.67 | 5.21 |
| F | 1 | 1.889 | 26.761 | 46.419 | 81.616 | 125 | 14.78 | 3.93 |
| F | 1 | 1.679 | 30.694 | 50.450 | 84.186 | 211 | 22.58 | 6.41 |
| F | 1 | 1.858 | 27.260 | 46.677 | 81.759 | 130 | 15.28 | 4.07 |
| F | 1 | 1.868 | 27.731 | 46.802 | 81.818 | 131 | 15.52 | 4.12 |
| V | 1 | 1.679 | 35.125 | 51.416 | 84.483 | 580 | 9.41 | 2.58 |
| V | 1 | 1.694 | 34.199 | 51.168 | 84.374 | 572 | 9.23 | 2.54 |
| V | 1 | 1.703 | 34.444 | 51.469 | 84.557 | 588 | 9.45 | 2.61 |
| Sb | 1 | 1.848 | 23.363 | 46.642 | 81.883 | 867 | 2.48 | 0.68 |
| Ce | 1 | 2.290 | 13.129 | 40.747 | 78.563 | 225 | 0.54 | 0.14 |

## Limits

As a test, six supercells were drawn from the harmonic phonons' own distribution of displacements, with zero-point motion. This is the rms force that the harmonic constants miss in them, as a share of the whole, at the first of 100, 300 and 600 K where it passes 40%. The test's supercell is smaller than the phonons', and has harmonic constants of its own. A large share need not shift an element's mean frequency much.

| T (K) | All atoms of S1 | F | V | Sb | Ce |
| --- | --- | --- | --- | --- | --- |
| 600 | 49% | 53% | 40% | 45% | 43% |

The motion is harmonic, so the peaks are symmetric. These values have no error bar of their own. The potential has no spins, so magnetic order, its heat capacity and its coupling to the lattice are left out. In S1 49% of the rms force at 600 K isn't harmonic, so its values at that temperature and above are rough. No separate long-range electric term is added to the phonons, so the splitting of longitudinal from transverse optical modes is missing at Γ and rough near it.
